# The electronic properties of each polymorph of Ba3Ta4Ga13

Ba3Ta4Ga13 is treated as an alloy, with no charges. A search with a learned interatomic potential found its low states, of which a few were chosen to stand for the rest. The states were relaxed in DFT (VASP 6.6.1, r²SCAN+rVV10, PAW, a cutoff of 600 eV, no spin-orbit coupling and no U), keeping their symmetry. They were picked by the potential's energies, as the lowest states of the close polymorphs and of some unlike ones, with samples of the orderings, so some low states are left out. The relaxations used a coarser k-mesh than the final energies and bands. A structure is given by its space group, its conventional cell in Å and degrees, and one atom of each site, with its Wyckoff position and fractional coordinates. Wave vectors and meshes refer to the primitive cell that was calculated, which isn't always the one printed. An atom's neighbours are those within 1.2 times the distance of its nearest, with each distance scaled by the two atoms' covalent radii, and any within the sum of those radii.

The states, with their space group (at a looser tolerance than in the listed structures), their energy in meV per atom above the lowest in DFT and in the learned potential, their volume in Å³/atom, and their r²SCAN+rVV10 gap in eV:
S3 (an ordered state), Cm: 0.0, 0.0, 21.46, metal
F2-6 (an ordering of polymorph F2), Pm: +8.5, +12.9, 21.61, metal, not fully relaxed
F1-6 (an ordered state), Cm: +8.9, +9.0, 21.40, metal, not fully relaxed
F2-1 (one ordering of polymorph F2), Pm: +10.9, +8.4, 21.26, metal, not fully relaxed
F1-4 (an ordered state), Cm: +11.3, +7.4, 21.46, metal, not fully relaxed
S2 (an ordered state), Amm2: +12.7, 0.0, 20.89, metal
F2-4 (an ordering of polymorph F2), Pm: +15.1, +12.1, 21.56, metal, not fully relaxed
F2-13 (an ordering of polymorph F2), Pm: +15.3, +17.6, 21.74, metal, not fully relaxed
S6 (an ordered state), Cm: +15.9, +6.3, 21.06, metal, not fully relaxed
S14 (an ordered state), Cm: +18.6, +11.0, 21.03, metal, not fully relaxed
S4 (an ordered state), P1: +21.2, +5.5, 20.91, metal
F1-SQS (a special quasirandom structure of polymorph S3), Cm: +256.8, +245.6, 22.20, metal, not fully relaxed

The polymorphs in DFT, with the static energy of the lowest state calculated for each, in meV per atom above the lowest of all and then against the competing mixture:
S3: 0.0, +141.4
F2: +8.5, +149.9
F1-6: +8.9, +150.3
F1-4: +11.3, +152.7
S2: +12.7, +154.1
S6: +15.9, +157.3
S14: +18.6, +160.0
S4: +21.2, +162.6
In static DFT Ba3Ta4Ga13 lies 141.4 meV/atom above Ta3Ga2, BaGa4 and BaGa2, which are DFT's lowest mixture of the solids that the potential put in a mixture at any temperature. With the potential's free energies shifted by DFT, the lowest polymorph with DFT and its free energy above the products in meV per atom are S3 at +138.7 at 100 K, S3 at +135.0 at 300 K, S3 at +132.0 at 450 K, S3 at +128.9 at 600 K and S3 at +122.8 at 900 K. On that basis, at 100, 300, 450, 600 and 900 K Ba3Ta4Ga13 is unstable, and would split into BaGa2, BaGa4 and Ta3Ga2.

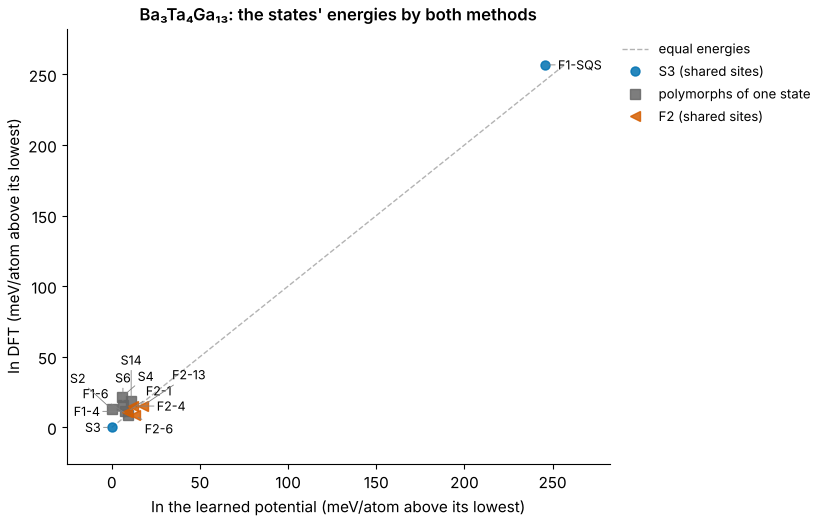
The static energies of the 12 states calculated in r²SCAN+rVV10 against the learned potential's, by polymorph. DFT puts S3 lowest, and the potential's lowest of these, S2, 12.7 meV/atom above it. After a common shift the two differ by 6.1 meV/atom, as a root mean square.

## Each polymorph's properties

Each polymorph has its own properties, averaged over its own orderings and no others. An ordering's share is the potential's, for all the orderings that it stands for, times the Boltzmann factor of what DFT changes in the energy of its cell. Where one ordering's DFT energy is rough, its polymorph keeps the potential's shares, and DFT moves no weight. An error of 1 meV per atom in a large cell is several kT, so DFT's shares can fall on one ordering by chance, and the average under the potential's own shares follows in brackets. The spread is that over the orderings. The polymorphs' properties are for static structures, with no thermal expansion and no shift of the gap by vibrations.

Polymorph S3, from its one ordering with a weight in DFT, S3:
volume: 21.46 Å³/atom
share that is metallic: 1.00
r²SCAN+rVV10 gap: 0.000 eV
density of states at the Fermi level: 0.393 per eV and atom

Polymorph F2 at 100 K: F2-1 100%. That is 1.0 effective orderings, and the weights are the potential's.
volume: 21.26 Å³/atom, spread 0.00 (21.26)
share that is metallic: 1.00
r²SCAN+rVV10 gap: 0.000 eV
density of states at the Fermi level: 0.402 per eV and atom

Polymorph F2 at 200 K: F2-1 100%. That is 1.0 effective orderings, and the weights are the potential's.
volume: 21.26 Å³/atom, spread 0.01 (21.26)
share that is metallic: 1.00
r²SCAN+rVV10 gap: 0.000 eV
density of states at the Fermi level: 0.402 per eV and atom, spread 0.001 (0.402)

Polymorph F2 at 300 K: F2-1 99%. That is 1.0 effective orderings, and the weights are the potential's.
volume: 21.26 Å³/atom, spread 0.03 (21.26)
share that is metallic: 1.00
r²SCAN+rVV10 gap: 0.000 eV
density of states at the Fermi level: 0.402 per eV and atom, spread 0.003 (0.402)

Polymorph F2 at 450 K: F2-1 94%, F2-4 5.0%, F2-6 1.0%. That is 1.1 effective orderings, and the weights are the potential's.
volume: 21.28 Å³/atom, spread 0.07 (21.28)
share that is metallic: 1.00
r²SCAN+rVV10 gap: 0.000 eV
density of states at the Fermi level: 0.400 per eV and atom, spread 0.009 (0.400)

Polymorph F2 at 600 K: F2-1 85%, F2-4 12%, F2-6 3.0%. That is 1.4 effective orderings, and the weights are the potential's.
volume: 21.31 Å³/atom, spread 0.12 (21.31)
share that is metallic: 1.00
r²SCAN+rVV10 gap: 0.000 eV
density of states at the Fermi level: 0.396 per eV and atom, spread 0.014 (0.396)

Polymorph F2 at 750 K: F2-1 74%, F2-4 18%, F2-6 5.4%, F2-13 2.1%. That is 1.7 effective orderings, and the weights are the potential's.
volume: 21.35 Å³/atom, spread 0.14 (21.35)
share that is metallic: 1.00
r²SCAN+rVV10 gap: 0.000 eV
density of states at the Fermi level: 0.393 per eV and atom, spread 0.017 (0.393)

Polymorph F2 at 900 K: F2-1 64%, F2-4 24%, F2-6 7.6%, F2-13 4.6%. That is 2.1 effective orderings, and the weights are the potential's.
volume: 21.38 Å³/atom, spread 0.16 (21.38)
share that is metallic: 1.00
r²SCAN+rVV10 gap: 0.000 eV
density of states at the Fermi level: 0.389 per eV and atom, spread 0.019 (0.389)

Polymorph F2 at 1050 K: F2-1 56%, F2-4 27%, F2-6 9.3%, F2-13 8.1%. That is 2.5 effective orderings, and the weights are the potential's.
volume: 21.41 Å³/atom, spread 0.18 (21.41)
share that is metallic: 1.00
r²SCAN+rVV10 gap: 0.000 eV
density of states at the Fermi level: 0.385 per eV and atom, spread 0.020 (0.385)

Polymorph F2 at 1200 K: F2-1 49%, F2-4 29%, F2-13 12%, F2-6 11%. That is 2.9 effective orderings, and the weights are the potential's.
volume: 21.44 Å³/atom, spread 0.18 (21.44)
share that is metallic: 1.00
r²SCAN+rVV10 gap: 0.000 eV
density of states at the Fermi level: 0.383 per eV and atom, spread 0.020 (0.383)

Polymorph F2 at 1500 K: F2-1 37%, F2-4 30%, F2-13 21%, F2-6 12%. That is 3.5 effective orderings, and the weights are the potential's.
volume: 21.49 Å³/atom, spread 0.19 (21.49)
share that is metallic: 1.00
r²SCAN+rVV10 gap: 0.000 eV
density of states at the Fermi level: 0.378 per eV and atom, spread 0.020 (0.378)

Polymorph F2 at 1800 K: F2-13 31%, F2-1 29%, F2-4 28%, F2-6 12%. That is 3.6 effective orderings, and the weights are the potential's.
volume: 21.54 Å³/atom, spread 0.19 (21.54)
share that is metallic: 1.00
r²SCAN+rVV10 gap: 0.000 eV
density of states at the Fermi level: 0.375 per eV and atom, spread 0.019 (0.375)

Polymorph F1-6, which is taken as one ordered structure:
volume: 21.40 Å³/atom
share that is metallic: 1.00
r²SCAN+rVV10 gap: 0.000 eV
density of states at the Fermi level: 0.400 per eV and atom

Polymorph F1-4, which is taken as one ordered structure:
volume: 21.46 Å³/atom
share that is metallic: 1.00
r²SCAN+rVV10 gap: 0.000 eV
density of states at the Fermi level: 0.406 per eV and atom

Polymorph S2, which is taken as one ordered structure:
volume: 20.89 Å³/atom
share that is metallic: 1.00
r²SCAN+rVV10 gap: 0.000 eV
density of states at the Fermi level: 0.339 per eV and atom

Polymorph S6, which is taken as one ordered structure:
volume: 21.06 Å³/atom
share that is metallic: 1.00
r²SCAN+rVV10 gap: 0.000 eV
density of states at the Fermi level: 0.396 per eV and atom

Polymorph S14, which is taken as one ordered structure:
volume: 21.03 Å³/atom
share that is metallic: 1.00
r²SCAN+rVV10 gap: 0.000 eV
density of states at the Fermi level: 0.365 per eV and atom

Polymorph S4, which is taken as one ordered structure:
volume: 20.91 Å³/atom
share that is metallic: 1.00
r²SCAN+rVV10 gap: 0.000 eV
density of states at the Fermi level: 0.363 per eV and atom

The average density of states at the Fermi level of polymorph F2 at 300 K, as each ordering's share times its value:
F2-1: 0.9911 × 0.402 = 0.3983
F2-4: 0.0078 × 0.372 = 0.0029
F2-6: 0.0011 × 0.344 = 0.0004
The sum is 0.4016 over shares of 1.0000, which gives 0.402 per eV and atom.

The average density of states at the Fermi level of polymorph F2 at 900 K, as each ordering's share times its value:
F2-1: 0.6425 × 0.402 = 0.2582
F2-4: 0.2356 × 0.372 = 0.0876
F2-6: 0.0755 × 0.344 = 0.0260
F2-13: 0.0464 × 0.363 = 0.0168
The sum is 0.3887 over shares of 1.0000, which gives 0.389 per eV and atom.

The mean density of states of polymorph S3 at 300 K, per eV and atom, every 0.2 eV from -8 eV, with each ordering's valence top or Fermi level at 0:
0.15 0.18 0.31 0.24 0.16 0.23 0.26 0.21 0.33 0.18 0.17 0.31 0.19 0.33 0.23 0.26 0.29 0.19 0.16 0.27 0.21 0.34 0.36 0.31 0.29 0.35 0.42 0.48 0.43 0.58 0.64 0.66 0.67 0.68 0.66 0.65 0.55 0.43 0.47 0.49 0.39 0.29 0.27 0.36 0.35 0.40 0.56 0.58 0.52 0.57 0.55 0.60 0.59 0.69 0.68 0.67 0.67 0.68

The mean density of states of polymorph S3 at 900 K, per eV and atom, every 0.2 eV from -8 eV, with each ordering's valence top or Fermi level at 0:
0.15 0.18 0.31 0.24 0.16 0.23 0.26 0.21 0.33 0.18 0.17 0.31 0.19 0.33 0.23 0.26 0.29 0.19 0.16 0.27 0.21 0.34 0.36 0.31 0.29 0.35 0.42 0.48 0.43 0.58 0.64 0.66 0.67 0.68 0.66 0.65 0.55 0.43 0.47 0.49 0.39 0.29 0.27 0.36 0.35 0.40 0.56 0.58 0.52 0.57 0.55 0.60 0.59 0.69 0.68 0.67 0.67 0.68

The mean density of states of polymorph F2 at 300 K, per eV and atom, every 0.2 eV from -8 eV, with each ordering's valence top or Fermi level at 0:
0.20 0.21 0.28 0.23 0.14 0.14 0.22 0.24 0.28 0.22 0.20 0.30 0.23 0.26 0.26 0.28 0.26 0.21 0.18 0.30 0.30 0.34 0.27 0.26 0.33 0.41 0.44 0.46 0.55 0.58 0.67 0.69 0.63 0.73 0.66 0.56 0.48 0.42 0.42 0.39 0.40 0.41 0.35 0.36 0.41 0.45 0.49 0.51 0.54 0.60 0.57 0.59 0.63 0.63 0.71 0.65 0.64 0.64

The mean density of states of polymorph F2 at 900 K, per eV and atom, every 0.2 eV from -8 eV, with each ordering's valence top or Fermi level at 0:
0.21 0.22 0.26 0.23 0.16 0.15 0.24 0.24 0.27 0.22 0.21 0.29 0.24 0.26 0.26 0.26 0.25 0.22 0.19 0.28 0.28 0.33 0.29 0.27 0.33 0.39 0.43 0.45 0.53 0.59 0.65 0.68 0.65 0.71 0.66 0.58 0.51 0.46 0.41 0.40 0.39 0.38 0.36 0.37 0.42 0.46 0.49 0.51 0.53 0.58 0.58 0.60 0.63 0.64 0.69 0.66 0.65 0.65

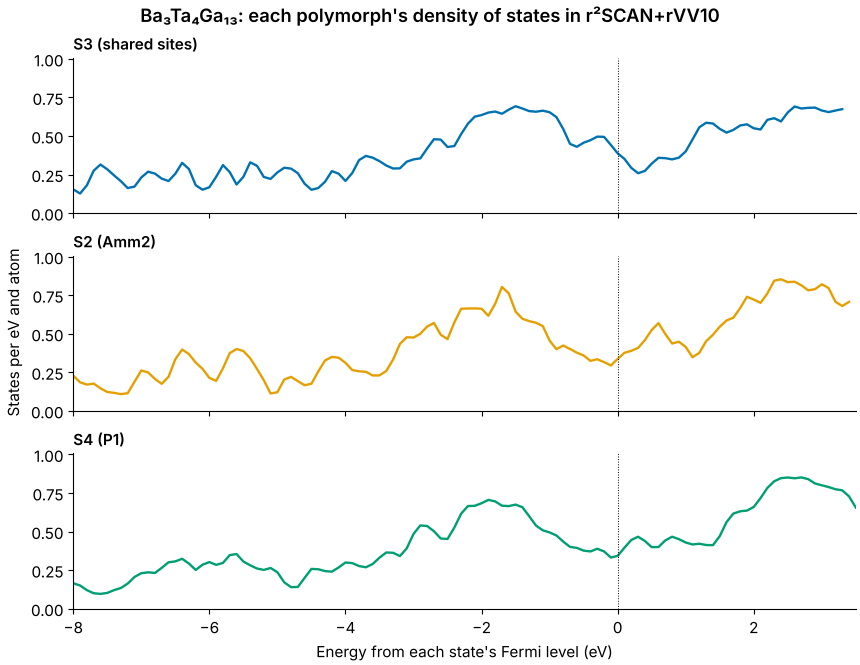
The density of states of S3, S2 and S4, the lowest 3 polymorphs in the potential at 300 K that have DFT. Each state's Fermi level is put at 0, and each is smeared by 0.1 eV.
